# Thermoelectric transport: K3CrB2O6, polymorph S4

The bands are VASP's, in r²SCAN, with a Hubbard U where the polymorph has one.

The nominal charges in K3CrB2O6 are K +1, Cr +3, B +3 and O -2.

## Thermoelectric transport in K3CrB2O6 (S4)

The values are those of state S4, which stands for the polymorph. The bands, and any rates of scattering, are those of the calculation of the carriers.

### From the bands alone

The Seebeck coefficient S is the mean entropy that a carrier takes with it, over its charge. It depends on how the time between collisions changes with energy, and not on its size, so with few carriers, all of one kind, the bands nearly settle it. Rigid bands are filled to each doping. Two simple models show how much it hangs on the scattering: one time for all carriers, and a rate in proportion to the density of states, as sound waves give. σ/τ is the conductivity for each second of that one time. A mean S is tr(σS)/tr σ, in which each direction counts by its conductivity, so off-diagonal terms can put it outside the three entries shown. The second model's rate can turn the sign of S, which is that model's doing and no prediction. Where heat excites about as many carriers as the doping gives, electrons and holes cancel in S, which then hangs on the gap and on the ratio of their times.

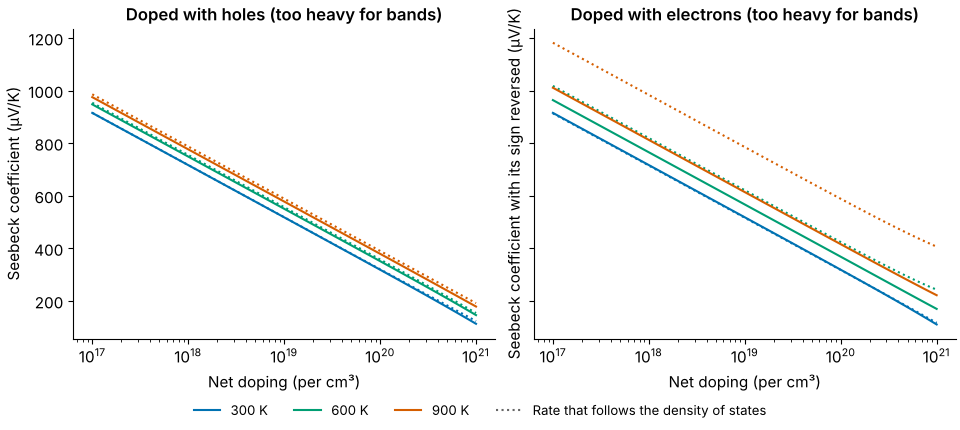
The Seebeck coefficient of K3CrB2O6 (S4) from its bands alone, for grains side by side. Solid lines give every carrier the same time between collisions, and dotted ones a rate of scattering in proportion to the density of states. Where the carriers are too heavy for bands, the values are only formal.

With holes, which are too heavy for band transport, so that these are formal values, BoltzTraP2's sums give the following, with S in μV/K:

| T (K) | Net doping per cm³ | Fermi level into the band (eV) | S xx | S yy | S zz | Mean S | Mean S in the second model | σ/τ (S/(m s)) |
| --- | --- | --- | --- | --- | --- | --- | --- | --- |
| 300 | 10¹⁷ | −0.242 | +902 | +922 | +916 | +915 | +915 | 6.98×10¹³ |
| 300 | 3×10¹⁷ | −0.213 | +807 | +827 | +822 | +820 | +820 | 2.10×10¹⁴ |
| 300 | 10¹⁸ | −0.182 | +703 | +723 | +718 | +716 | +717 | 6.98×10¹⁴ |
| 300 | 3×10¹⁸ | −0.154 | +609 | +628 | +623 | +622 | +622 | 2.09×10¹⁵ |
| 300 | 10¹⁹ | −0.123 | +505 | +525 | +519 | +518 | +518 | 6.96×10¹⁵ |
| 300 | 3×10¹⁹ | −0.094 | +410 | +430 | +424 | +423 | +424 | 2.08×10¹⁶ |
| 300 | 10²⁰ | −0.062 | +305 | +326 | +320 | +319 | +320 | 6.79×10¹⁶ |
| 300 | 3×10²⁰ | −0.032 | +208 | +230 | +224 | +222 | +226 | 1.93×10¹⁷ |
| 300 | 10²¹ | +0.007 | +95 | +125 | +114 | +113 | +123 | 5.26×10¹⁷ |
| 600 | 10¹⁷ | −0.518 | +933 | +952 | +949 | +947 | +953 | 3.88×10¹³ |
| 600 | 3×10¹⁷ | −0.461 | +838 | +857 | +854 | +853 | +859 | 1.16×10¹⁴ |
| 600 | 10¹⁸ | −0.399 | +734 | +754 | +750 | +749 | +755 | 3.88×10¹⁴ |
| 600 | 3×10¹⁸ | −0.342 | +640 | +659 | +656 | +654 | +660 | 1.16×10¹⁵ |
| 600 | 10¹⁹ | −0.280 | +536 | +555 | +552 | +550 | +557 | 3.87×10¹⁵ |
| 600 | 3×10¹⁹ | −0.223 | +441 | +460 | +457 | +456 | +462 | 1.16×10¹⁶ |
| 600 | 10²⁰ | −0.159 | +337 | +356 | +353 | +351 | +358 | 3.81×10¹⁶ |
| 600 | 3×10²⁰ | −0.100 | +240 | +260 | +257 | +255 | +262 | 1.10×10¹⁷ |
| 600 | 10²¹ | −0.029 | +130 | +150 | +148 | +146 | +154 | 3.20×10¹⁷ |
| 900 | 10¹⁷ | −0.801 | +966 | +968 | +977 | +975 | +986 | 2.80×10¹³ |
| 900 | 3×10¹⁷ | −0.716 | +872 | +874 | +882 | +880 | +891 | 8.40×10¹³ |
| 900 | 10¹⁸ | −0.622 | +768 | +770 | +779 | +776 | +787 | 2.80×10¹⁴ |
| 900 | 3×10¹⁸ | −0.537 | +673 | +675 | +684 | +682 | +692 | 8.40×10¹⁴ |
| 900 | 10¹⁹ | −0.444 | +569 | +571 | +580 | +578 | +589 | 2.80×10¹⁵ |
| 900 | 3×10¹⁹ | −0.358 | +475 | +476 | +486 | +483 | +494 | 8.36×10¹⁵ |
| 900 | 10²⁰ | −0.264 | +371 | +372 | +382 | +379 | +390 | 2.76×10¹⁶ |
| 900 | 3×10²⁰ | −0.175 | +276 | +276 | +286 | +284 | +295 | 8.04×10¹⁶ |
| 900 | 10²¹ | −0.071 | +172 | +167 | +181 | +179 | +192 | 2.42×10¹⁷ |

With four different tenths of the k-points left out of the fit, the mean S at 300 K and 10¹⁹ holes per cm³ is +517.9, +518.0, +517.9 and +517.9.

With electrons, which are too heavy for band transport, so that these are formal values, BoltzTraP2's sums give the following, with S in μV/K:

| T (K) | Net doping per cm³ | Fermi level into the band (eV) | S xx | S yy | S zz | Mean S | Mean S in the second model | σ/τ (S/(m s)) |
| --- | --- | --- | --- | --- | --- | --- | --- | --- |
| 300 | 10¹⁷ | −0.237 | −920 | −919 | −914 | −915 | −913 | 1.56×10¹⁴ |
| 300 | 3×10¹⁷ | −0.208 | −826 | −824 | −819 | −820 | −818 | 4.69×10¹⁴ |
| 300 | 10¹⁸ | −0.177 | −722 | −720 | −716 | −717 | −715 | 1.56×10¹⁵ |
| 300 | 3×10¹⁸ | −0.149 | −627 | −625 | −621 | −622 | −620 | 4.69×10¹⁵ |
| 300 | 10¹⁹ | −0.118 | −523 | −522 | −517 | −518 | −516 | 1.56×10¹⁶ |
| 300 | 3×10¹⁹ | −0.089 | −429 | −427 | −422 | −423 | −422 | 4.66×10¹⁶ |
| 300 | 10²⁰ | −0.057 | −324 | −322 | −318 | −319 | −318 | 1.53×10¹⁷ |
| 300 | 3×10²⁰ | −0.026 | −229 | −225 | −221 | −222 | −223 | 4.39×10¹⁷ |
| 300 | 10²¹ | +0.013 | −124 | −113 | −109 | −111 | −117 | 1.23×10¹⁸ |
| 600 | 10¹⁷ | −0.513 | −987 | −967 | −959 | −964 | −1018 | 9.01×10¹³ |
| 600 | 3×10¹⁷ | −0.457 | −893 | −873 | −864 | −869 | −923 | 2.70×10¹⁴ |
| 600 | 10¹⁸ | −0.394 | −789 | −769 | −760 | −765 | −819 | 9.01×10¹⁴ |
| 600 | 3×10¹⁸ | −0.338 | −694 | −674 | −666 | −670 | −725 | 2.70×10¹⁵ |
| 600 | 10¹⁹ | −0.275 | −591 | −571 | −562 | −567 | −621 | 8.99×10¹⁵ |
| 600 | 3×10¹⁹ | −0.218 | −496 | −476 | −467 | −472 | −527 | 2.69×10¹⁶ |
| 600 | 10²⁰ | −0.155 | −392 | −372 | −363 | −368 | −424 | 8.86×10¹⁶ |
| 600 | 3×10²⁰ | −0.096 | −299 | −277 | −268 | −273 | −333 | 2.57×10¹⁷ |
| 600 | 10²¹ | −0.025 | −199 | −174 | −163 | −170 | −243 | 7.59×10¹⁷ |
| 900 | 10¹⁷ | −0.801 | −1050 | −1024 | −997 | −1011 | −1182 | 6.88×10¹³ |
| 900 | 3×10¹⁷ | −0.716 | −955 | −929 | −902 | −916 | −1087 | 2.06×10¹⁴ |
| 900 | 10¹⁸ | −0.622 | −852 | −825 | −798 | −812 | −983 | 6.88×10¹⁴ |
| 900 | 3×10¹⁸ | −0.537 | −757 | −731 | −704 | −717 | −889 | 2.06×10¹⁵ |
| 900 | 10¹⁹ | −0.443 | −653 | −627 | −600 | −614 | −785 | 6.87×10¹⁵ |
| 900 | 3×10¹⁹ | −0.358 | −559 | −532 | −505 | −519 | −691 | 2.06×10¹⁶ |
| 900 | 10²⁰ | −0.264 | −455 | −429 | −401 | −416 | −588 | 6.80×10¹⁶ |
| 900 | 3×10²⁰ | −0.176 | −362 | −336 | −307 | −322 | −497 | 2.00×10¹⁷ |
| 900 | 10²¹ | −0.073 | −264 | −237 | −205 | −222 | −406 | 6.20×10¹⁷ |

With four different tenths of the k-points left out of the fit, the mean S at 300 K and 10¹⁹ electrons per cm³ is −517.7, −517.3, −517.3 and −517.7.

### Limits

The error bar on a Seebeck coefficient from the bands alone is its largest change when a tenth of the k-points is left out of the fit. That covers the sampling alone, and not the functional or the model. Two of the electrons' bands meet within 0.1 eV of the edge. The series rounds such a crossing, which can move the mass by more than its error bar. U − J is 2.2 eV on Cr d, as fixed by matching HSE06's moment in this compound. The moments were started parallel, as in the lowest of the calculated orders, and the cell ended with 6.0 μB. That state is kept at every temperature. That parts the two spins' edges by 536 meV for holes and 219 meV for electrons. Once heat disorders the moments both spins would count alike, which can double a band's effective density of states and add up to (k/e) ln 2 to the size of its Seebeck coefficient. Any open shell's filling is the one in which the run settled, and wasn't compared with others. No power factor is given. Moments that heat has disordered would scatter the carriers and change their bands, which this calculation leaves out. The holes are so heavy that they may hop, and the Seebeck coefficient of a band then doesn't apply. The electrons are so heavy that they may hop, and the Seebeck coefficient of a band then doesn't apply. The bands are taken as rigid, and as they are at 0 K. Whether the crystal can be doped so far, or survives these temperatures, isn't decided here.
